# Charges and bonding: Ta3Al5Te12N2, polymorph S1

The nominal charges in Ta3Al5Te12N2 are Ta +5, Al +3, Te -2 and N -3.

It is one ordered structure, in space group P1.

Bader's analysis divides space at the surfaces across which the electron density has no gradient, so that each nucleus has a basin. The basins were found in the density of all electrons, rebuilt from the projector-augmented waves, with the weights of Yu and Trinkle in critic2. The smooth valence density was then added up in them, since a grid can't resolve the cusps at the nuclei.

The cell has 44 atoms, and these vectors in Å, which fix the axes x, y and z and all fractional coordinates: a₁ = (7.8857, 0.0113, -0.0032); a₂ = (-0.7977, 10.6467, 0.0030); a₃ = (-1.0661, -2.0338, 15.6374). The density is that of r²SCAN+rVV10 in VASP at 600 eV, on a 3×2×2 mesh of k-points, and is tabulated on a grid of 144×180×270 points.

```
       N       E                     dE             d eps       ncg     rms          rms(c)
DAV:   1    -0.103626599901E+04   -0.10363E+04   -0.11569E+01  3112   0.113E+01    0.793E+01
DAV:   2    -0.103623349328E+04    0.32506E-01   -0.73390E-01  4256   0.365E+00    0.510E+01
DAV:   3    -0.103632257238E+04   -0.89079E-01   -0.51320E-01  3552   0.237E+00    0.288E+00
DAV:   4    -0.103622540451E+04    0.97168E-01   -0.13804E-01  3560   0.185E+00    0.939E-01
DAV:   5    -0.103622749348E+04   -0.20890E-02   -0.41198E-02  3288   0.735E-01    0.939E-01
DAV:   6    -0.103622797716E+04   -0.48367E-03   -0.14100E-02  4040   0.294E-01    0.724E-01
DAV:   7    -0.103622816628E+04   -0.18913E-03   -0.27205E-03  4576   0.181E-01    0.371E-01
DAV:   8    -0.103622830262E+04   -0.13634E-03   -0.68651E-04  3552   0.905E-02    0.176E-01
DAV:   9    -0.103622822907E+04    0.73559E-04   -0.33075E-04  4264   0.828E-02    0.659E-02
DAV:  10    -0.103622824112E+04   -0.12052E-04   -0.18278E-04  3392   0.288E-02    0.414E-02
DAV:  11    -0.103622823791E+04    0.32120E-05   -0.11883E-05  2112   0.184E-02
   1 F= -.10362282E+04 E0= -.10362282E+04  d E =-.625981E-09
```

This is critic2's table, with the atoms in order of atomic number. Volumes are in bohr³, each of 0.14818 Å³. The last column has the valence electrons in each basin, and the columns cp, ncp and mult, which label the sites, aren't used. Nor are Pop and Lap, the sums of the whole density and its Laplacian, which the cusps spoil.

```
* Integrated atomic properties
# Integrable properties 1 to 4
# Id   cp   ncp   Name  Z   mult     Volume            Pop             Lap          electrons
  1    1    1      N    7   --   9.00425464E+01  8.61124443E+00 -2.96918702E-01  6.60791185E+00
  2    2    2      N    7   --   1.58207273E+02  9.41185358E+00 -3.95308577E-01  7.33571225E+00
  3    3    3      N    7   --   8.65872207E+01  8.59660845E+00  1.27743335E+00  6.59884495E+00
  4    4    4      N    7   --   1.56857813E+02  9.37596067E+00 -5.42924225E-01  7.32847450E+00
  5    5    5      Al   13  --   5.94358762E+01  1.10119220E+01 -5.98662350E-02  1.07325083E+00
  6    6    6      Al   13  --   5.45706879E+01  1.10346442E+01 -3.64534915E-01  1.05631152E+00
  7    7    7      Al   13  --   4.78866663E+01  1.09137093E+01  2.62065971E-01  8.79480670E-01
  8    8    8      Al   13  --   4.58717267E+01  1.09521881E+01  4.35888259E-01  8.75247314E-01
  9    9    9      Al   13  --   4.51233826E+01  1.10135863E+01  1.47184069E-01  8.70940228E-01
  10   10   10     Al   13  --   5.65108335E+01  1.10005898E+01  3.36142405E-02  1.06853883E+00
  11   11   11     Al   13  --   6.02359909E+01  1.10665470E+01  1.46060512E+00  1.10458874E+00
  12   12   12     Al   13  --   4.74152882E+01  1.08092389E+01 -5.24521387E-02  8.83394325E-01
  13   13   13     Al   13  --   4.78568902E+01  1.07488454E+01 -3.28515878E-02  8.78690697E-01
  14   14   14     Al   13  --   4.83470868E+01  1.08505054E+01  1.87134884E-01  8.82153150E-01
  15   15   15     Te   52  --   3.50277212E+02  5.14349569E+01  1.58195258E-02  7.24680818E+00
  16   16   16     Te   52  --   3.06812889E+02  5.19478042E+01 -4.73350070E-01  7.19081286E+00
  17   17   17     Te   52  --   2.68700750E+02  5.06968558E+01  5.87596813E-02  6.30338034E+00
  18   18   18     Te   52  --   3.08556789E+02  5.11955673E+01  2.87385893E-01  6.90927180E+00
  19   19   19     Te   52  --   2.53862729E+02  5.12835153E+01 -3.16808824E-01  6.92053415E+00
  20   20   20     Te   52  --   2.34107060E+02  5.08459877E+01  1.84430386E-01  6.55838994E+00
  21   21   21     Te   52  --   3.28034332E+02  5.16674852E+01  2.57265674E-01  7.34202880E+00
  22   22   22     Te   52  --   3.10163591E+02  5.11471451E+01  1.57301246E-01  6.75068731E+00
  23   23   23     Te   52  --   2.73284152E+02  5.12426000E+01  1.03193374E-01  6.88953213E+00
  24   24   24     Te   52  --   2.67178310E+02  5.07579055E+01  9.77070060E-02  6.55249252E+00
  25   25   25     Te   52  --   3.51068318E+02  5.12895625E+01 -1.30033080E-02  6.72830798E+00
  26   26   26     Te   52  --   3.46904049E+02  5.17007216E+01  3.18614463E-01  7.33385262E+00
  27   27   27     Te   52  --   3.06380298E+02  5.15347748E+01 -3.12887265E-02  7.24377192E+00
  28   28   28     Te   52  --   2.91422592E+02  5.15213616E+01  1.35497153E+00  7.19848554E+00
  29   29   29     Te   52  --   2.37316526E+02  5.04945243E+01  1.06221989E-01  6.17889401E+00
  30   30   30     Te   52  --   3.41928776E+02  5.36830308E+01 -6.63679102E-01  7.17538811E+00
  31   31   31     Te   52  --   2.72433004E+02  5.12522482E+01 -5.44551579E-02  6.88080301E+00
  32   32   32     Te   52  --   2.39285022E+02  5.61736386E+01 -9.52731342E-01  6.59033017E+00
  33   33   33     Te   52  --   3.48584328E+02  5.17986721E+01 -1.70196572E-01  7.32296362E+00
  34   34   34     Te   52  --   3.01761381E+02  5.08431018E+01  3.21812159E-01  6.56238694E+00
  35   35   35     Te   52  --   3.03843022E+02  5.13596614E+01 -2.13755412E-02  6.89419085E+00
  36   36   36     Te   52  --   2.52671857E+02  5.88885544E+01  1.86038111E+00  6.41044446E+00
  37   37   37     Te   52  --   3.72469238E+02  5.10284319E+01 -2.27746404E-01  6.58517110E+00
  38   38   38     Te   52  --   3.70278926E+02  5.51917071E+01 -1.25422936E+00  7.32858870E+00
  39   39   39     Ta   73  --   9.43215556E+01  6.75848003E+01 -8.81606537E-01  1.15010433E+01
  40   40   40     Ta   73  --   1.06509477E+02  7.24641433E+01  4.40486561E-01  1.15933384E+01
  41   41   41     Ta   73  --   1.05753164E+02  6.76938263E+01  7.92621307E-01  1.15678608E+01
  42   42   42     Ta   73  --   1.04167563E+02  6.88791267E+01  1.50363804E-02  1.16387572E+01
  43   43   43     Ta   73  --   1.04092694E+02  7.07122187E+01 -7.88725803E-01  1.15985026E+01
  44   44   44     Ta   73  --   1.03504982E+02  7.55917245E+01 -2.58188106E+00  1.15594407E+01
------------------------------------------------------------------------------------------------
  Sum                            8.86062387E+03  1.81730310E+03  6.49968968E-12  2.72000000E+02
```

critic2 took 24.7 s, reading the grids included, with 16 threads (AMD EPYC).

The basins hold 272.000 of the cell's 272 valence electrons, and fill 1313.01 of its 1313.01 Å³. An atom's charge is the valence count that the calculation gives it, less the electrons N in its basin. Its radius is that of a sphere of the basin's volume.

| Site | Atoms | Fractional position | Valence | N | Charge (e) | Volume (Å³) | Radius (Å) |
| --- | --- | --- | --- | --- | --- | --- | --- |
| Ta1 | 1 | 0.766 0.443 0.780 | 13 | 11.501 | +1.499 | 13.98 | 1.49 |
| Ta2 | 1 | 0.090 0.537 0.896 | 13 | 11.593 | +1.407 | 15.78 | 1.56 |
| Ta3 | 1 | 0.045 0.409 0.649 | 13 | 11.568 | +1.432 | 15.67 | 1.55 |
| Ta4 | 1 | 0.269 0.353 0.790 | 13 | 11.639 | +1.361 | 15.44 | 1.54 |
| Ta5 | 1 | 0.494 0.541 0.896 | 13 | 11.598 | +1.402 | 15.42 | 1.54 |
| Ta6 | 1 | 0.465 0.417 0.647 | 13 | 11.559 | +1.441 | 15.34 | 1.54 |
| Al1 | 1 | 0.783 0.792 0.726 | 3 | 1.073 | +1.927 | 8.81 | 1.28 |
| Al2 | 1 | 0.702 0.244 0.391 | 3 | 1.056 | +1.944 | 8.09 | 1.25 |
| Al3 | 1 | 0.372 0.777 0.167 | 3 | 0.879 | +2.120 | 7.10 | 1.19 |
| Al4 | 1 | 0.900 0.089 0.185 | 3 | 0.875 | +2.125 | 6.80 | 1.18 |
| Al5 | 1 | 0.410 0.921 0.330 | 3 | 0.871 | +2.129 | 6.69 | 1.17 |
| Al6 | 1 | 0.294 0.793 0.723 | 3 | 1.069 | +1.931 | 8.37 | 1.26 |
| Al7 | 1 | 0.196 0.227 0.379 | 3 | 1.105 | +1.895 | 8.93 | 1.29 |
| Al8 | 1 | 0.849 0.825 0.118 | 3 | 0.883 | +2.117 | 7.03 | 1.19 |
| Al9 | 1 | 0.430 0.082 0.172 | 3 | 0.879 | +2.121 | 7.09 | 1.19 |
| Al10 | 1 | 0.871 0.894 0.323 | 3 | 0.882 | +2.118 | 7.16 | 1.20 |
| Te1 | 1 | 0.086 0.670 0.087 | 6 | 7.247 | -1.247 | 51.91 | 2.31 |
| Te2 | 1 | 0.982 0.377 0.448 | 6 | 7.191 | -1.191 | 45.46 | 2.21 |
| Te3 | 1 | 0.164 0.122 0.839 | 6 | 6.303 | -0.303 | 39.82 | 2.12 |
| Te4 | 1 | 0.046 0.935 0.691 | 6 | 6.909 | -0.909 | 45.72 | 2.22 |
| Te5 | 1 | 0.806 0.698 0.871 | 6 | 6.920 | -0.920 | 37.62 | 2.08 |
| Te6 | 1 | 0.739 0.254 0.632 | 6 | 6.558 | -0.558 | 34.69 | 2.02 |
| Te7 | 1 | 0.675 0.014 0.434 | 6 | 7.342 | -1.342 | 48.61 | 2.26 |
| Te8 | 1 | 0.835 0.018 0.017 | 6 | 6.751 | -0.751 | 45.96 | 2.22 |
| Te9 | 1 | 0.770 0.576 0.624 | 6 | 6.889 | -0.889 | 40.50 | 2.13 |
| Te10 | 1 | 0.287 0.375 0.972 | 6 | 6.553 | -0.553 | 39.59 | 2.11 |
| Te11 | 1 | 0.416 0.672 0.320 | 6 | 6.728 | -0.728 | 52.02 | 2.32 |
| Te12 | 1 | 0.685 0.259 0.226 | 6 | 7.334 | -1.334 | 51.41 | 2.31 |
| Te13 | 1 | 0.588 0.658 0.080 | 6 | 7.244 | -1.244 | 45.40 | 2.21 |
| Te14 | 1 | 0.461 0.375 0.448 | 6 | 7.199 | -1.199 | 43.18 | 2.18 |
| Te15 | 1 | 0.696 0.209 0.828 | 6 | 6.179 | -0.179 | 35.17 | 2.03 |
| Te16 | 1 | 0.550 0.934 0.690 | 6 | 7.175 | -1.175 | 50.67 | 2.30 |
| Te17 | 1 | 0.305 0.747 0.881 | 6 | 6.881 | -0.881 | 40.37 | 2.13 |
| Te18 | 1 | 0.243 0.210 0.625 | 6 | 6.590 | -0.590 | 35.46 | 2.04 |
| Te19 | 1 | 0.158 0.990 0.421 | 6 | 7.323 | -1.323 | 51.65 | 2.31 |
| Te20 | 1 | 0.488 0.053 0.009 | 6 | 6.562 | -0.562 | 44.72 | 2.20 |
| Te21 | 1 | 0.260 0.604 0.599 | 6 | 6.894 | -0.894 | 45.02 | 2.21 |
| Te22 | 1 | 0.784 0.411 0.960 | 6 | 6.410 | -0.410 | 37.44 | 2.08 |
| Te23 | 1 | 0.769 0.659 0.342 | 6 | 6.585 | -0.585 | 55.19 | 2.36 |
| Te24 | 1 | 0.186 0.238 0.211 | 6 | 7.329 | -1.329 | 54.87 | 2.36 |
| N1 | 1 | 0.050 0.458 0.776 | 5 | 6.608 | -1.608 | 13.34 | 1.47 |
| N2 | 1 | 0.401 0.938 0.219 | 5 | 7.336 | -2.336 | 23.44 | 1.78 |
| N3 | 1 | 0.489 0.476 0.772 | 5 | 6.599 | -1.599 | 12.83 | 1.45 |
| N4 | 1 | 0.876 0.933 0.217 | 5 | 7.329 | -2.329 | 23.24 | 1.77 |

For an error bar the charges were found again in r²SCAN with lighter settings: 500 eV, a 2×2×1 mesh, a grid of 120×150×240 points and no rVV10.

```
* Integrated atomic properties
# Integrable properties 1 to 4
# Id   cp   ncp   Name  Z   mult     Volume            Pop             Lap          electrons
  1    1    1      N    7   --   9.01466176E+01  8.62546791E+00 -1.67305065E+00  6.60648907E+00
  2    2    2      N    7   --   1.57823390E+02  9.36672758E+00 -5.96714126E-01  7.32872350E+00
  3    3    3      N    7   --   8.66642640E+01  8.59038797E+00  1.05624621E+00  6.59700245E+00
  4    4    4      N    7   --   1.57034541E+02  9.46734421E+00 -1.41647885E-01  7.32314733E+00
  5    5    5      Al   13  --   5.91379264E+01  1.11759807E+01  3.57293921E-01  1.07045421E+00
  6    6    6      Al   13  --   5.44375673E+01  1.09007539E+01 -2.99893773E-01  1.05137427E+00
  7    7    7      Al   13  --   4.79018656E+01  1.06910595E+01 -3.29320733E-02  8.79034854E-01
  8    8    8      Al   13  --   4.55655265E+01  1.08471989E+01  1.33787407E-01  8.71381431E-01
  9    9    9      Al   13  --   4.52559919E+01  1.09751922E+01  1.47993809E+00  8.71907776E-01
  10   10   10     Al   13  --   5.67063747E+01  1.09674144E+01  1.93765338E-02  1.06810215E+00
  11   11   11     Al   13  --   6.03222826E+01  1.11272163E+01  1.60450318E-01  1.10335895E+00
  12   12   12     Al   13  --   4.72044630E+01  1.07680917E+01 -9.61242881E-02  8.81054490E-01
  13   13   13     Al   13  --   4.79101373E+01  1.07058087E+01  2.25402269E-01  8.78667991E-01
  14   14   14     Al   13  --   4.85599068E+01  1.06697930E+01 -7.38554601E-04  8.84321445E-01
  15   15   15     Te   52  --   3.50334759E+02  5.11444964E+01 -1.37693528E-01  7.25180310E+00
  16   16   16     Te   52  --   3.06886993E+02  5.11234305E+01 -3.24843452E-01  7.19757693E+00
  17   17   17     Te   52  --   2.68306722E+02  5.02742792E+01 -3.50357871E-01  6.29939195E+00
  18   18   18     Te   52  --   3.07975446E+02  5.11413136E+01 -1.39039694E-01  6.91237047E+00
  19   19   19     Te   52  --   2.54227327E+02  5.10978287E+01 -8.13205983E-01  6.92028165E+00
  20   20   20     Te   52  --   2.33956572E+02  5.13344267E+01  4.44084177E-02  6.55138919E+00
  21   21   21     Te   52  --   3.28137798E+02  5.73251448E+01  1.75597837E+00  7.34409592E+00
  22   22   22     Te   52  --   3.10785080E+02  5.14131665E+01  4.42014171E-01  6.75320438E+00
  23   23   23     Te   52  --   2.73392785E+02  5.09193428E+01 -5.88861288E-01  6.89170335E+00
  24   24   24     Te   52  --   2.67323995E+02  5.06664937E+01  4.90751851E-02  6.55734928E+00
  25   25   25     Te   52  --   3.51037965E+02  5.53701402E+01 -4.34701056E-01  6.72675070E+00
  26   26   26     Te   52  --   3.47257588E+02  5.31825083E+01 -6.00213718E-02  7.33673557E+00
  27   27   27     Te   52  --   3.06963862E+02  5.10623728E+01  1.20870059E+00  7.25091019E+00
  28   28   28     Te   52  --   2.91637058E+02  5.14069610E+01  1.87075835E-01  7.20450401E+00
  29   29   29     Te   52  --   2.37318686E+02  4.98697521E+01  2.14677102E-01  6.17772723E+00
  30   30   30     Te   52  --   3.41238426E+02  5.17985670E+01 -1.62684814E+00  7.17746711E+00
  31   31   31     Te   52  --   2.72375809E+02  5.13540244E+01  6.85681237E-01  6.87703373E+00
  32   32   32     Te   52  --   2.39352401E+02  5.07799707E+01 -1.11339344E-01  6.58943730E+00
  33   33   33     Te   52  --   3.48446383E+02  5.17125524E+01 -8.27037400E-01  7.32424977E+00
  34   34   34     Te   52  --   3.02255392E+02  5.13865408E+01 -1.35083418E+00  6.56450398E+00
  35   35   35     Te   52  --   3.03393527E+02  5.12439878E+01  2.17779979E-01  6.88741187E+00
  36   36   36     Te   52  --   2.52528252E+02  5.04768388E+01  3.73404818E-01  6.41195392E+00
  37   37   37     Te   52  --   3.72283312E+02  5.45567859E+01  5.71456468E-01  6.58643242E+00
  38   38   38     Te   52  --   3.70343422E+02  5.13217065E+01  5.35900649E-02  7.32967408E+00
  39   39   39     Ta   73  --   9.46868552E+01  7.04271073E+01  1.44796973E+00  1.15109357E+01
  40   40   40     Ta   73  --   1.06320847E+02  6.85386753E+01 -5.31361914E-01  1.15932758E+01
  41   41   41     Ta   73  --   1.05466006E+02  6.66007305E+01  2.52475477E-02  1.15607280E+01
  42   42   42     Ta   73  --   1.04513362E+02  6.92169088E+01  3.91761738E-01  1.16441405E+01
  43   43   43     Ta   73  --   1.03911770E+02  7.66115533E+01 -6.46426502E-01  1.15969326E+01
  44   44   44     Ta   73  --   1.03294613E+02  6.63510321E+01 -3.17642924E-01  1.15550094E+01
------------------------------------------------------------------------------------------------
  Sum                            8.86062387E+03  1.80458708E+03 -4.34785541E-12  2.72000000E+02
```

critic2 took 33.1 s, reading the grids included, with 16 threads (AMD EPYC).

Then they were found with those settings in the hybrid HSE06.

```
       N       E                     dE             d eps       ncg     rms          rms(c)
DAV:   1    -0.293676277598E+03   -0.29368E+03   -0.89254E+00  1360   0.103E+01    0.197E+02
DAV:   2    -0.293835709259E+03   -0.15943E+00   -0.17240E+00  2352   0.367E+00    0.263E+02
DAV:   3    -0.293815938807E+03    0.19770E-01   -0.11294E-01  2016   0.105E+00    0.227E+02
DAV:   4    -0.293815000096E+03    0.93871E-03   -0.40442E-02  1832   0.523E-01    0.181E+02
DAV:   5    -0.293817279235E+03   -0.22791E-02   -0.12610E-02  1936   0.321E-01    0.145E+02
DAV:   6    -0.293818979019E+03   -0.16998E-02   -0.41350E-03  1384   0.197E-01    0.115E+02
DAV:   7    -0.293820508896E+03   -0.15299E-02   -0.16334E-03   920   0.147E-01    0.903E+01
DAV:   8    -0.293821704670E+03   -0.11958E-02   -0.14421E-03   976   0.155E-01    0.724E+01
DAV:   9    -0.293822560105E+03   -0.85543E-03   -0.10393E-03   832   0.142E-01    0.567E+01
DAV:  10    -0.293823137456E+03   -0.57735E-03   -0.83662E-04   784   0.150E-01    0.437E+01
DAV:  11    -0.293823569498E+03   -0.43204E-03   -0.11389E-03   832   0.144E-01    0.363E+01
DAV:  12    -0.293823887196E+03   -0.31770E-03   -0.66237E-04   800   0.130E-01    0.288E+01
DAV:  13    -0.293824106601E+03   -0.21941E-03   -0.49019E-04   744   0.121E-01    0.230E+01
DAV:  14    -0.293824261451E+03   -0.15485E-03   -0.41412E-04   736   0.116E-01
   1 F= -.29382426E+03 E0= -.29382426E+03  d E =-.237480E-19
```

```
* Integrated atomic properties
# Integrable properties 1 to 4
# Id   cp   ncp   Name  Z   mult     Volume            Pop             Lap          electrons
  1    1    1      N    7   --   9.02587704E+01  8.64765104E+00 -1.67213396E+00  6.62840105E+00
  2    2    2      N    7   --   1.57281279E+02  9.35811858E+00 -5.82170627E-01  7.32055999E+00
  3    3    3      N    7   --   8.68802777E+01  8.61392449E+00  1.06430713E+00  6.62026036E+00
  4    4    4      N    7   --   1.56512843E+02  9.45869855E+00 -1.20777682E-01  7.31506614E+00
  5    5    5      Al   13  --   6.02868580E+01  1.11998925E+01  3.22537534E-01  1.09390640E+00
  6    6    6      Al   13  --   5.55749060E+01  1.09262776E+01 -3.44843815E-01  1.07635635E+00
  7    7    7      Al   13  --   4.87610892E+01  1.07103275E+01 -2.41669724E-02  8.97786159E-01
  8    8    8      Al   13  --   4.64136024E+01  1.08670524E+01  1.17923703E-01  8.90699714E-01
  9    9    9      Al   13  --   4.61489768E+01  1.09958963E+01  1.48322594E+00  8.92053112E-01
  10   10   10     Al   13  --   5.78385362E+01  1.09925235E+01  5.05856795E-02  1.09273510E+00
  11   11   11     Al   13  --   6.12571597E+01  1.11485752E+01  3.95754475E-02  1.12429385E+00
  12   12   12     Al   13  --   4.80211376E+01  1.07874801E+01 -8.75230995E-02  8.99922634E-01
  13   13   13     Al   13  --   4.87859637E+01  1.07250306E+01  2.07455220E-01  8.97405594E-01
  14   14   14     Al   13  --   4.94242744E+01  1.06889799E+01  3.71522244E-03  9.02982426E-01
  15   15   15     Te   52  --   3.49649138E+02  5.11346915E+01 -1.12454806E-01  7.24234177E+00
  16   16   16     Te   52  --   3.06132542E+02  5.11126078E+01 -3.03727702E-01  7.18665563E+00
  17   17   17     Te   52  --   2.67864067E+02  5.02661183E+01 -4.58401181E-01  6.29148418E+00
  18   18   18     Te   52  --   3.07600062E+02  5.11343153E+01 -1.18816609E-01  6.90598257E+00
  19   19   19     Te   52  --   2.53063101E+02  5.10808749E+01 -7.99012775E-01  6.90364391E+00
  20   20   20     Te   52  --   2.33508035E+02  5.13333560E+01  2.88530084E-01  6.55012691E+00
  21   21   21     Te   52  --   3.27425008E+02  5.73091666E+01  1.68464151E+00  7.32807896E+00
  22   22   22     Te   52  --   3.10696117E+02  5.14071928E+01  4.19508453E-01  6.74751018E+00
  23   23   23     Te   52  --   2.72361681E+02  5.09040138E+01 -5.02461951E-01  6.87677580E+00
  24   24   24     Te   52  --   2.66696498E+02  5.06619080E+01  8.04607384E-02  6.55305325E+00
  25   25   25     Te   52  --   3.50935598E+02  5.53644380E+01 -3.76189553E-01  6.72153783E+00
  26   26   26     Te   52  --   3.46656961E+02  5.31659139E+01 -9.39185550E-02  7.32031150E+00
  27   27   27     Te   52  --   3.06115928E+02  5.10491915E+01  1.10919054E+00  7.23778540E+00
  28   28   28     Te   52  --   2.90891627E+02  5.13946356E+01  1.58167424E-01  7.19194269E+00
  29   29   29     Te   52  --   2.36594308E+02  4.98585590E+01  8.58969035E-02  6.16640078E+00
  30   30   30     Te   52  --   3.41206300E+02  5.17941452E+01 -1.58978979E+00  7.17370704E+00
  31   31   31     Te   52  --   2.71404080E+02  5.13441723E+01  8.41929643E-01  6.86746550E+00
  32   32   32     Te   52  --   2.38422113E+02  5.07699560E+01  1.26335960E-01  6.57934162E+00
  33   33   33     Te   52  --   3.47859707E+02  5.16991002E+01 -8.39688471E-01  7.31095446E+00
  34   34   34     Te   52  --   3.02012702E+02  5.13803675E+01 -1.25771486E+00  6.55856586E+00
  35   35   35     Te   52  --   3.02624106E+02  5.12362075E+01  2.08160561E-01  6.88021863E+00
  36   36   36     Te   52  --   2.51994152E+02  5.04736722E+01  2.18207340E-01  6.40900119E+00
  37   37   37     Te   52  --   3.71863784E+02  5.45453669E+01  3.66398113E-01  6.57579660E+00
  38   38   38     Te   52  --   3.69816106E+02  5.13064686E+01  9.01977057E-02  7.31483116E+00
  39   39   39     Ta   73  --   9.54147231E+01  7.04310449E+01  1.48581636E+00  1.15150365E+01
  40   40   40     Ta   73  --   1.07382983E+02  6.85361177E+01 -6.16033398E-01  1.15911049E+01
  41   41   41     Ta   73  --   1.06584410E+02  6.65986536E+01 -8.61428029E-03  1.15581322E+01
  42   42   42     Ta   73  --   1.05054603E+02  6.92154075E+01  4.05332128E-01  1.16422899E+01
  43   43   43     Ta   73  --   1.04960141E+02  7.66101206E+01 -6.73521475E-01  1.15956237E+01
  44   44   44     Ta   73  --   1.04387609E+02  6.63487730E+01 -2.76137772E-01  1.15518704E+01
------------------------------------------------------------------------------------------------
  Sum                            8.86062387E+03  1.80458699E+03  1.68293157E-12  2.72000000E+02
```

The error bar is the root of the sum of the squares of the two changes in each element's mean. It covers the settings and the choice between these two functionals, and not the choice of how to divide space.

| Element | First run (e) | Lighter settings (e) | HSE06 (e) | ± |
| --- | --- | --- | --- | --- |
| Ta | +1.424 | +1.423 | +1.424 | 0.001 |
| Al | +2.043 | +2.044 | +2.023 | 0.021 |
| Te | -0.879 | -0.880 | -0.871 | 0.010 |
| N | -1.968 | -1.964 | -1.971 | 0.008 |

Hirshfeld's rule divides space otherwise. It shares the density at each point among the atoms in proportion to their free, neutral densities, and usually gives smaller charges. Here it was applied to the smooth valence density of the first run.

```
* Integrated atomic properties
# Integrable properties 1 to 4
# Id   cp   ncp   Name  Z   mult     Volume            Pop             Lap          electrons
  1    1    1      N    7   --   5.23610406E+01  7.31516512E+00 -1.78748617E+00  5.29218297E+00
  2    2    2      N    7   --   6.66304894E+01  7.53496029E+00 -2.32895807E+00  5.42713477E+00
  3    3    3      N    7   --   5.19598879E+01  7.31387125E+00 -1.74917842E+00  5.29617740E+00
  4    4    4      N    7   --   6.64844992E+01  7.50640953E+00 -2.33084421E+00  5.42755827E+00
  5    5    5      Al   13  --   1.74140690E+02  1.28152726E+01  1.45063605E+00  2.82239256E+00
  6    6    6      Al   13  --   1.54773113E+02  1.28632549E+01  1.42884519E+00  2.82955951E+00
  7    7    7      Al   13  --   1.65955910E+02  1.28281397E+01  1.80710105E+00  2.76561245E+00
  8    8    8      Al   13  --   1.56415596E+02  1.28821967E+01  1.77973247E+00  2.77637784E+00
  9    9    9      Al   13  --   1.56683004E+02  1.29564412E+01  1.77720588E+00  2.78391044E+00
  10   10   10     Al   13  --   1.64623560E+02  1.28115393E+01  1.47304136E+00  2.82400036E+00
  11   11   11     Al   13  --   1.62638765E+02  1.28218550E+01  1.37577485E+00  2.80965493E+00
  12   12   12     Al   13  --   1.59281426E+02  1.27237893E+01  1.82618563E+00  2.76901361E+00
  13   13   13     Al   13  --   1.62087636E+02  1.26663350E+01  1.81750600E+00  2.77002409E+00
  14   14   14     Al   13  --   1.67967984E+02  1.27601488E+01  1.81095802E+00  2.76606096E+00
  15   15   15     Te   52  --   2.67313426E+02  5.03244771E+01 -9.08360557E-01  6.17044644E+00
  16   16   16     Te   52  --   2.45412411E+02  5.08677139E+01 -8.36786952E-01  6.14528805E+00
  17   17   17     Te   52  --   2.48768571E+02  5.04396679E+01 -2.33358554E-01  6.06439916E+00
  18   18   18     Te   52  --   2.56024518E+02  5.03009999E+01 -6.87078136E-01  6.04112268E+00
  19   19   19     Te   52  --   2.09836504E+02  5.03745768E+01 -6.78069040E-01  6.06012114E+00
  20   20   20     Te   52  --   2.11777495E+02  5.02968455E+01 -3.84327084E-01  6.05203076E+00
  21   21   21     Te   52  --   2.58773141E+02  5.03847556E+01 -9.87082924E-01  6.09760877E+00
  22   22   22     Te   52  --   2.64541693E+02  5.03806549E+01 -6.01604207E-01  6.00693060E+00
  23   23   23     Te   52  --   2.31387899E+02  5.03588961E+01 -6.48125595E-01  6.05283137E+00
  24   24   24     Te   52  --   2.45332545E+02  5.02026065E+01 -3.06569940E-01  6.04500704E+00
  25   25   25     Te   52  --   3.03645048E+02  5.05389706E+01 -5.80583200E-01  6.00005791E+00
  26   26   26     Te   52  --   2.77118550E+02  5.04224988E+01 -9.73159564E-01  6.09378720E+00
  27   27   27     Te   52  --   2.41746398E+02  5.04188621E+01 -8.84659439E-01  6.16564109E+00
  28   28   28     Te   52  --   2.33448380E+02  5.04352727E+01 -8.43506552E-01  6.14745193E+00
  29   29   29     Te   52  --   2.27941537E+02  5.02759202E+01 -1.65099401E-01  5.98170820E+00
  30   30   30     Te   52  --   2.70136133E+02  5.26501843E+01 -7.74446252E-01  6.17202773E+00
  31   31   31     Te   52  --   2.29392341E+02  5.04047712E+01 -6.00887253E-01  6.08129799E+00
  32   32   32     Te   52  --   2.16822531E+02  5.55985799E+01 -3.28591711E-01  6.06690101E+00
  33   33   33     Te   52  --   2.68394749E+02  5.05366534E+01 -9.96440558E-01  6.09688578E+00
  34   34   34     Te   52  --   2.62706141E+02  5.03312905E+01 -4.50890957E-01  6.06511503E+00
  35   35   35     Te   52  --   2.57536141E+02  5.05028955E+01 -6.27557378E-01  6.08204418E+00
  36   36   36     Te   52  --   2.37152010E+02  5.84138379E+01 -3.16961682E-01  5.97019263E+00
  37   37   37     Te   52  --   3.21919173E+02  5.05012433E+01 -4.54111830E-01  6.07265757E+00
  38   38   38     Te   52  --   2.88179037E+02  5.39224930E+01 -9.87253394E-01  6.09556402E+00
  39   39   39     Ta   73  --   1.39330340E+02  6.89142901E+01  1.27988801E+00  1.27699970E+01
  40   40   40     Ta   73  --   1.60966930E+02  7.37301146E+01  1.10076228E+00  1.28023043E+01
  41   41   41     Ta   73  --   1.59360345E+02  6.89846216E+01  1.11842751E+00  1.27981271E+01
  42   42   42     Ta   73  --   1.51144310E+02  7.00945054E+01  1.23192723E+00  1.28140767E+01
  43   43   43     Ta   73  --   1.55838703E+02  7.19931224E+01  1.10230385E+00  1.28202041E+01
  44   44   44     Ta   73  --   1.56673266E+02  7.69023975E+01  1.07168368E+00  1.28085123E+01
------------------------------------------------------------------------------------------------
  Sum                            8.86062387E+03  1.81730310E+03  1.34184663E-09  2.72000000E+02
```

critic2 took 43.4 s, reading the grids included, with 16 threads (AMD EPYC).

| Element | Valence | Mean N | Hirshfeld charge (e) | Bader charge (e) |
| --- | --- | --- | --- | --- |
| Ta | 13 | 12.802 | +0.198 | +1.424 |
| Al | 3 | 2.792 | +0.208 | +2.043 |
| Te | 6 | 6.076 | -0.076 | -0.879 |
| N | 5 | 5.361 | -0.361 | -1.968 |

The nominal charges are oxidation states that were assumed with the composition, and not calculated, so they need not be this structure's. Against them the mean Bader charges are Ta +1.42 for +5 (28%), Al +2.04 for +3 (68%), Te -0.88 for -2 (44%) and N -1.97 for -3 (66%).

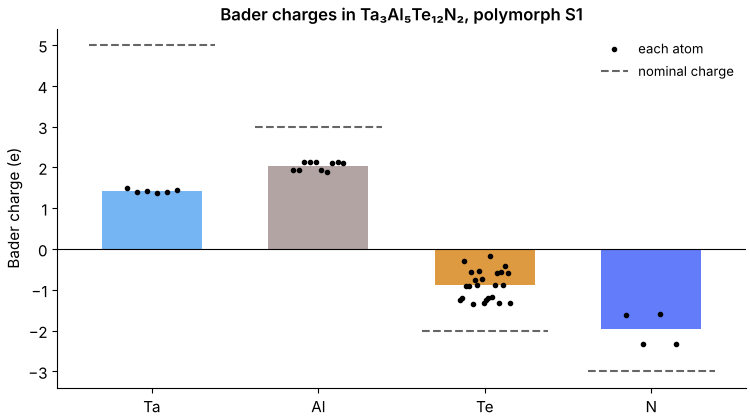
The Bader charge of each atom (dots) and each element's mean (bars), with the assumed nominal charges (dashed).

Neighbours are pairs with no third atom in the sphere that they span, and within 1.2 times either atom's nearest distance, with each distance scaled by the two covalent radii. A contact with under a fifth of the density of the densest one between the same elements is left out, as is one whose line dips twice. Along each pair's straight line the density of all electrons was interpolated, and its least value found. That lies close to the bond critical point of an unbent bond. It is low where closed shells touch, and higher where electrons are shared. Its place divides the distance into two radii.

| Pair | Distance (Å) | In the cell | Least density (e/Å³) | First radius (Å) | Second radius (Å) |
| --- | --- | --- | --- | --- | --- |
| Ta2–N1 | 1.984 | 1 | 0.953 | 1.05 | 0.93 |
| Ta6–N3 | 1.989 | 1 | 0.934 | 1.05 | 0.93 |
| Ta5–N3 | 1.990 | 1 | 0.934 | 1.05 | 0.94 |
| Ta3–N1 | 2.000 | 1 | 0.912 | 1.06 | 0.94 |
| Ta4–N1 | 2.135 | 1 | 0.641 | 1.11 | 1.02 |
| Ta4–N3 | 2.148 | 1 | 0.638 | 1.12 | 1.03 |
| Ta1–N3 | 2.231 | 1 | 0.533 | 1.14 | 1.09 |
| Ta1–N1 | 2.242 | 1 | 0.510 | 1.14 | 1.10 |
| Al9–N2 | 1.783 | 1 | 0.711 | 0.75 | 1.03 |
| Al10–N4 | 1.784 | 1 | 0.709 | 0.75 | 1.03 |
| Al5–N2 | 1.795 | 1 | 0.691 | 0.75 | 1.04 |
| Al4–N4 | 1.796 | 1 | 0.691 | 0.75 | 1.04 |
| Al3–N2 | 1.802 | 1 | 0.676 | 0.76 | 1.05 |
| Al8–N4 | 1.808 | 1 | 0.669 | 0.76 | 1.05 |
| Te20–Te8 | 2.787 | 1 | 0.431 | 1.37 | 1.42 |
| Te11–Te23 | 2.794 | 1 | 0.429 | 1.42 | 1.37 |
| Te15–Te22 | 2.816 | 1 | 0.401 | 1.38 | 1.44 |
| Te3–Te4 | 2.943 | 1 | 0.340 | 1.41 | 1.53 |
| Ta6–Te18 | 2.688 | 1 | 0.471 | 1.26 | 1.42 |
| Ta1–Te15 | 2.722 | 1 | 0.499 | 1.31 | 1.42 |
| Ta2–Te10 | 2.733 | 1 | 0.437 | 1.28 | 1.45 |
| Ta3–Te18 | 2.737 | 1 | 0.425 | 1.29 | 1.45 |
| Ta5–Te10 | 2.757 | 1 | 0.406 | 1.27 | 1.49 |
| Ta2–Te17 | 2.758 | 1 | 0.432 | 1.30 | 1.46 |
| Ta5–Te17 | 2.770 | 1 | 0.417 | 1.27 | 1.50 |
| Ta4–Te3 | 2.772 | 1 | 0.424 | 1.28 | 1.50 |
| Ta6–Te21 | 2.803 | 1 | 0.400 | 1.29 | 1.51 |
| Ta3–Te6 | 2.805 | 1 | 0.404 | 1.29 | 1.51 |
| Ta3–Te21 | 2.813 | 1 | 0.402 | 1.29 | 1.52 |
| Ta4–Te18 | 2.833 | 1 | 0.361 | 1.33 | 1.50 |
| Ta4–Te10 | 2.854 | 1 | 0.338 | 1.31 | 1.54 |
| Ta1–Te6 | 2.872 | 1 | 0.356 | 1.35 | 1.52 |
| Ta6–Te6 | 2.879 | 1 | 0.351 | 1.32 | 1.55 |
| Ta1–Te22 | 2.907 | 1 | 0.322 | 1.34 | 1.57 |
| Ta1–Te5 | 2.911 | 1 | 0.334 | 1.34 | 1.57 |
| Ta6–Te9 | 2.911 | 1 | 0.323 | 1.34 | 1.57 |
| Ta3–Te9 | 2.936 | 1 | 0.309 | 1.35 | 1.59 |
| Ta5–Te5 | 2.947 | 1 | 0.299 | 1.33 | 1.62 |
| Ta5–Te22 | 2.950 | 1 | 0.312 | 1.33 | 1.62 |
| Ta2–Te5 | 2.955 | 1 | 0.294 | 1.36 | 1.60 |
| Ta2–Te22 | 2.973 | 1 | 0.298 | 1.34 | 1.64 |
| Ta1–Te9 | 2.982 | 1 | 0.294 | 1.37 | 1.61 |
| Ta5–Te13 | 3.047 | 1 | 0.249 | 1.37 | 1.68 |
| Ta6–Te14 | 3.132 | 1 | 0.218 | 1.38 | 1.75 |
| Ta3–Te2 | 3.161 | 1 | 0.209 | 1.39 | 1.77 |
| Ta2–Te1 | 3.165 | 1 | 0.206 | 1.39 | 1.77 |
| Al1–Te16 | 2.551 | 1 | 0.383 | 0.89 | 1.66 |
| Al6–Te16 | 2.553 | 1 | 0.382 | 0.89 | 1.66 |
| Al3–Te13 | 2.571 | 1 | 0.367 | 0.87 | 1.70 |
| Al2–Te14 | 2.579 | 1 | 0.369 | 0.88 | 1.70 |
| Al2–Te2 | 2.585 | 1 | 0.368 | 0.88 | 1.71 |
| Al6–Te17 | 2.597 | 1 | 0.354 | 0.91 | 1.69 |
| Al7–Te2 | 2.604 | 1 | 0.358 | 0.89 | 1.72 |
| Al6–Te21 | 2.608 | 1 | 0.346 | 0.91 | 1.70 |
| Al7–Te14 | 2.610 | 1 | 0.355 | 0.89 | 1.72 |
| Al8–Te13 | 2.610 | 1 | 0.348 | 0.89 | 1.72 |
| Al1–Te4 | 2.612 | 1 | 0.348 | 0.89 | 1.72 |
| Al1–Te5 | 2.618 | 1 | 0.349 | 0.89 | 1.73 |
| Al3–Te1 | 2.620 | 1 | 0.341 | 0.89 | 1.73 |
| Al2–Te7 | 2.623 | 1 | 0.345 | 0.89 | 1.73 |
| Al6–Te4 | 2.623 | 1 | 0.344 | 0.89 | 1.73 |
| Al5–Te7 | 2.626 | 1 | 0.337 | 0.89 | 1.73 |
| Al5–Te19 | 2.626 | 1 | 0.338 | 0.89 | 1.73 |
| Al8–Te1 | 2.626 | 1 | 0.338 | 0.89 | 1.73 |
| Al2–Te12 | 2.628 | 1 | 0.339 | 0.89 | 1.73 |
| Al4–Te12 | 2.631 | 1 | 0.338 | 0.89 | 1.74 |
| Al10–Te23 | 2.635 | 1 | 0.349 | 0.90 | 1.74 |
| Al4–Te24 | 2.640 | 1 | 0.334 | 0.90 | 1.74 |
| Al9–Te20 | 2.640 | 1 | 0.341 | 0.90 | 1.74 |
| Al1–Te9 | 2.641 | 1 | 0.335 | 0.90 | 1.74 |
| Al5–Te11 | 2.654 | 1 | 0.322 | 0.90 | 1.75 |
| Al9–Te12 | 2.671 | 1 | 0.315 | 0.91 | 1.76 |
| Al4–Te8 | 2.673 | 1 | 0.307 | 0.91 | 1.76 |
| Al7–Te24 | 2.678 | 1 | 0.320 | 0.91 | 1.77 |
| Al10–Te7 | 2.680 | 1 | 0.308 | 0.91 | 1.77 |
| Al9–Te24 | 2.695 | 1 | 0.302 | 0.92 | 1.78 |
| Al7–Te19 | 2.696 | 1 | 0.315 | 0.92 | 1.78 |
| Al10–Te19 | 2.712 | 1 | 0.292 | 0.92 | 1.79 |
| Al8–Te8 | 2.764 | 1 | 0.272 | 0.94 | 1.82 |
| Al3–Te11 | 2.814 | 1 | 0.254 | 0.96 | 1.86 |
| Ta4–Ta5 | 2.868 | 1 | 0.365 | 1.43 | 1.43 |
| Ta3–Ta4 | 2.889 | 1 | 0.357 | 1.44 | 1.44 |
| Ta2–Ta5 | 3.181 | 1 | 0.276 | 1.59 | 1.59 |
| Ta3–Ta6 | 3.308 | 1 | 0.226 | 1.65 | 1.65 |

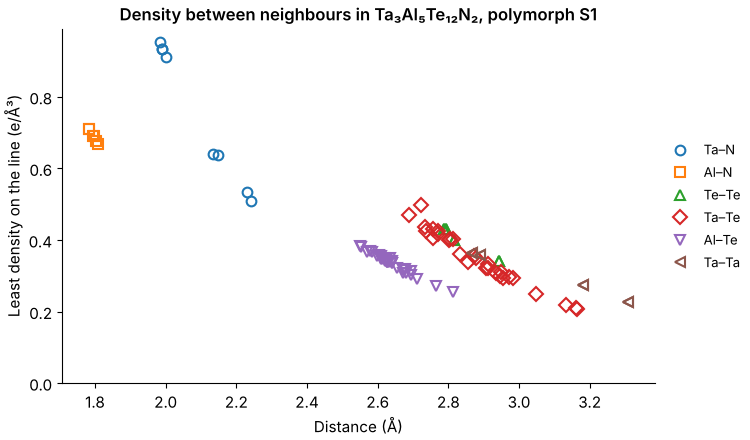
The least electron density on the straight line between each pair of neighbours, against their distance.

This is the density in e/Å³ along the densest contact of each pair of elements, against the share of the way from the first atom to the second.

| Share | Ta–N, 1.98 Å | Al–N, 1.78 Å | Te–Te, 2.79 Å | Ta–Te, 2.72 Å | Al–Te, 2.55 Å | Ta–Ta, 2.87 Å |
| --- | --- | --- | --- | --- | --- | --- |
| 0.15 | 95.5 | 26.1 | 22.4 | 24.4 | 8.32 | 19.7 |
| 0.20 | 27.7 | 10.9 | 7.74 | 8.35 | 2.24 | 6.99 |
| 0.25 | 11.5 | 4.37 | 2.57 | 3.7 | 0.744 | 2.99 |
| 0.30 | 5.98 | 1.85 | 1.13 | 1.73 | 0.425 | 1.35 |
| 0.35 | 3.29 | 0.973 | 0.698 | 0.914 | 0.383 | 0.708 |
| 0.40 | 1.9 | 0.728 | 0.531 | 0.608 | 0.404 | 0.47 |
| 0.45 | 1.24 | 0.734 | 0.456 | 0.509 | 0.445 | 0.386 |
| 0.50 | 0.981 | 0.859 | 0.432 | 0.505 | 0.501 | 0.365 |
| 0.55 | 0.97 | 1.07 | 0.447 | 0.552 | 0.582 | 0.382 |
| 0.60 | 1.13 | 1.38 | 0.512 | 0.651 | 0.714 | 0.459 |
| 0.65 | 1.45 | 1.78 | 0.672 | 0.842 | 0.978 | 0.686 |
| 0.70 | 1.93 | 2.29 | 1.1 | 1.32 | 1.69 | 1.31 |
| 0.75 | 2.58 | 2.92 | 2.55 | 2.93 | 4.02 | 2.95 |
| 0.80 | 3.36 | 3.64 | 7.74 | 8.61 | 11.4 | 6.97 |
| 0.85 | 4.5 | 5.21 | 22.4 | 23.9 | 27.6 | 19.7 |

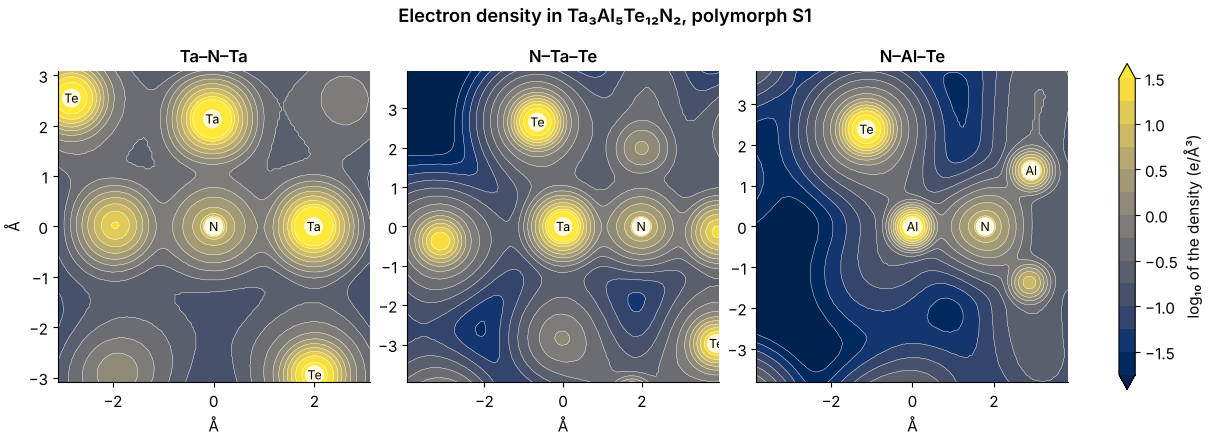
The density of all electrons in planes through Ta–N–Ta, N–Ta–Te and N–Al–Te, with contours a quarter of a decade apart. Atoms within 0.35 Å of a plane are labelled.

The electron localisation function, ELF, is near 1 where electrons pair, 0.5 in a uniform gas, and near 0 between closed shells. It was found from the smooth valence orbitals on a grid of 48×64×96 points, so it is only qualitative near a nucleus, and means nothing inside the cores. These are its values along the same lines.

| Share | Ta–N | Al–N | Te–Te | Ta–Te | Al–Te | Ta–Ta |
| --- | --- | --- | --- | --- | --- | --- |
| 0.25 | 0.84 | 0.30 | 0.69 | 0.77 | 0.72 | 0.71 |
| 0.30 | 0.80 | 0.51 | 0.74 | 0.59 | 0.84 | 0.48 |
| 0.35 | 0.67 | 0.68 | 0.77 | 0.40 | 0.89 | 0.30 |
| 0.40 | 0.46 | 0.79 | 0.77 | 0.38 | 0.90 | 0.28 |
| 0.45 | 0.28 | 0.84 | 0.77 | 0.52 | 0.90 | 0.35 |
| 0.50 | 0.27 | 0.87 | 0.75 | 0.69 | 0.90 | 0.40 |
| 0.55 | 0.42 | 0.88 | 0.74 | 0.80 | 0.88 | 0.34 |
| 0.60 | 0.65 | 0.89 | 0.72 | 0.83 | 0.86 | 0.26 |
| 0.65 | 0.80 | 0.88 | 0.70 | 0.83 | 0.83 | 0.27 |
| 0.70 | 0.84 | 0.85 | 0.67 | 0.81 | 0.79 | 0.46 |
| 0.75 | 0.82 | 0.78 | 0.62 | 0.76 | 0.72 | 0.72 |

| Pair | Mean ELF where the density is least |
| --- | --- |
| Ta–N | 0.28 |
| Al–N | 0.80 |
| Te–Te | 0.70 |
| Ta–Te | 0.39 |
| Al–Te | 0.88 |
| Ta–Ta | 0.46 |

Only the outer shell of Al counts in this ELF, which raises it beside that element even where a bond is ionic. A high value there doesn't show covalent bonding.

Its maxima above 0.6 that lie over 0.45 Å from every nucleus mark bonding pairs, lone pairs, or the closed outer shell of an anion or a cation. One this close to a heavy atom can lie inside its core. In a void with almost no density the function is unreliable. Those over 0.5 Å beyond the nearest atom's covalent radius aren't listed. This is the highest beside each site.

| Nearest site | ELF | Fractional position | Distance (Å) | Next nearest | Its distance (Å) |
| --- | --- | --- | --- | --- | --- |
| Te23 | 0.95 | 0.771 0.656 0.406 | 1.03 | Te11 | 3.05 |
| Te20 | 0.94 | 0.500 0.141 0.990 | 1.02 | Te8 | 3.06 |
| Te11 | 0.94 | 0.375 0.641 0.375 | 1.03 | Al5 | 3.16 |
| Te24 | 0.94 | 0.188 0.344 0.198 | 1.17 | Al7 | 3.26 |
| Te15 | 0.94 | 0.792 0.156 0.833 | 0.98 | Te3 | 2.98 |
| Te13 | 0.94 | 0.625 0.578 0.115 | 1.11 | Al8 | 3.06 |
| Te21 | 0.94 | 0.250 0.641 0.542 | 1.03 | Al6 | 3.10 |
| Te3 | 0.94 | 0.250 0.062 0.854 | 1.00 | Te20 | 2.99 |
| Te8 | 0.94 | 0.875 0.031 0.958 | 1.02 | Te3 | 3.22 |
| Te19 | 0.94 | 0.167 0.984 0.490 | 1.09 | Te18 | 3.02 |
| Te2 | 0.93 | 0.000 0.469 0.417 | 1.15 | Al7 | 3.12 |
| Te4 | 0.93 | 0.021 0.969 0.635 | 1.00 | Te18 | 3.04 |
| Te12 | 0.93 | 0.688 0.344 0.198 | 1.06 | Al4 | 3.30 |
| Te14 | 0.93 | 0.458 0.453 0.417 | 1.02 | Te11 | 2.97 |
| Te1 | 0.93 | 0.042 0.594 0.125 | 1.12 | Al8 | 3.00 |
| Te7 | 0.93 | 0.688 0.000 0.500 | 1.07 | Te6 | 3.19 |
| Te22 | 0.93 | 0.792 0.375 0.021 | 1.08 | Te15 | 3.34 |
| Te17 | 0.93 | 0.271 0.828 0.917 | 1.04 | Te20 | 3.00 |
| Te18 | 0.93 | 0.292 0.125 0.625 | 1.01 | Te4 | 3.03 |
| Te16 | 0.93 | 0.542 0.938 0.625 | 1.03 | Al6 | 3.02 |
| Te10 | 0.93 | 0.250 0.328 0.021 | 1.02 | Te24 | 3.32 |
| Te6 | 0.92 | 0.750 0.156 0.635 | 1.06 | Te16 | 3.00 |
| Te9 | 0.92 | 0.771 0.594 0.562 | 1.02 | Al1 | 3.13 |
| Al10 | 0.92 | 0.833 0.797 0.333 | 1.09 | Te23 | 1.54 |
| Te5 | 0.92 | 0.812 0.750 0.927 | 0.98 | Te8 | 3.02 |
| Al1 | 0.92 | 0.792 0.766 0.792 | 1.10 | Te5 | 1.53 |
| Al9 | 0.92 | 0.438 0.062 0.104 | 1.07 | Te20 | 1.58 |
| Al6 | 0.92 | 0.167 0.859 0.708 | 1.30 | Te4 | 1.33 |
| Al5 | 0.92 | 0.292 0.953 0.365 | 1.16 | Te19 | 1.48 |
| Al4 | 0.92 | 0.021 0.141 0.198 | 1.06 | Te24 | 1.59 |
| Al3 | 0.92 | 0.458 0.734 0.125 | 1.07 | Te13 | 1.51 |
| Al8 | 0.92 | 0.958 0.766 0.104 | 1.13 | Te1 | 1.50 |
| Al2 | 0.91 | 0.833 0.297 0.417 | 1.17 | Te2 | 1.42 |
| Al7 | 0.91 | 0.312 0.281 0.406 | 1.08 | Te14 | 1.54 |
| N4 | 0.89 | 0.875 0.922 0.260 | 0.71 | Al10 | 1.07 |
| N2 | 0.89 | 0.396 0.000 0.198 | 0.77 | Al9 | 1.03 |
| N3 | 0.86 | 0.479 0.516 0.802 | 0.61 | Ta5 | 1.47 |
| Ta6 | 0.86 | 0.479 0.391 0.667 | 0.46 | N3 | 1.79 |
| Ta3 | 0.86 | 0.042 0.375 0.667 | 0.48 | N1 | 1.83 |
| Ta4 | 0.86 | 0.312 0.328 0.781 | 0.47 | N3 | 2.05 |
| Ta2 | 0.86 | 0.104 0.562 0.927 | 0.53 | N1 | 2.51 |
| Ta1 | 0.86 | 0.771 0.484 0.771 | 0.48 | N3 | 2.22 |
| Ta5 | 0.85 | 0.438 0.531 0.885 | 0.46 | N3 | 1.89 |
| N1 | 0.85 | 0.042 0.469 0.740 | 0.60 | Ta3 | 1.49 |

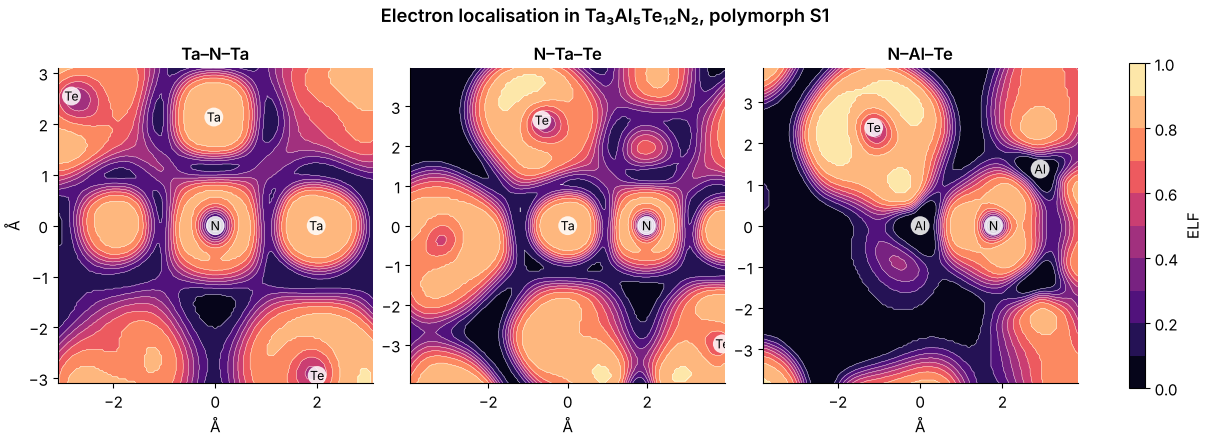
The electron localisation function of the valence electrons in planes through Ta–N–Ta, N–Ta–Te and N–Al–Te. Atoms within 0.35 Å of a plane are labelled, and values inside their cores mean nothing. Any specks or ragged edges where the density is low are numerical noise.

VASP averages an electron's electrostatic energy in the smooth density over a small sphere round each nucleus. Between atoms of one element, a lower energy tends to bind the core electrons more tightly. It isn't a core level, which also feels exchange and correlation, and the true shape of the atom's own shells inside its sphere. So calculated core levels can split by more or less. These are VASP's values in eV, with the atoms in order of atomic number.

```
 average (electrostatic) potential at core
       1-122.6739       2-120.3857       3-122.5159       4-120.3951       5 -79.1859
       6 -79.0061       7 -78.4845       8 -78.6163       9 -78.5477      10 -79.1035
      11 -79.2307      12 -78.5442      13 -78.5191      14 -78.5294      15 -93.8326
      16 -94.0236      17 -94.4345      18 -94.6844      19 -94.6231      20 -94.4815
      21 -94.2380      22 -94.6931      23 -94.5856      24 -94.5437      25 -94.5373
      26 -94.2032      27 -93.7611      28 -93.9868      29 -94.7750      30 -93.9144
      31 -94.3542      32 -94.3956      33 -94.3138      34 -94.2782      35 -94.3850
      36 -94.9512      37 -94.1601      38 -94.3013      39 -96.6001      40 -96.2221
      41 -96.2261      42 -95.9137      43 -96.0859      44 -96.1329
```

| Site | Energy at the core (eV) | Below the element's mean (eV) | Madelung potential of the Bader charges (V) | Of the nominal charges (V) |
| --- | --- | --- | --- | --- |
| Ta1 | -96.600 | +0.40 | -10.18 | -11.56 |
| Ta2 | -96.222 | +0.03 | -10.25 | -16.36 |
| Ta3 | -96.226 | +0.03 | -11.14 | -15.09 |
| Ta4 | -95.914 | -0.28 | -9.15 | -10.22 |
| Ta5 | -96.086 | -0.11 | -10.07 | -16.11 |
| Ta6 | -96.133 | -0.06 | -11.10 | -14.94 |
| Al1 | -79.186 | +0.41 | -13.95 | -18.63 |
| Al2 | -79.006 | +0.23 | -14.25 | -25.30 |
| Al3 | -78.484 | -0.29 | -17.37 | -31.99 |
| Al4 | -78.616 | -0.16 | -16.10 | -31.85 |
| Al5 | -78.548 | -0.23 | -16.39 | -30.80 |
| Al6 | -79.103 | +0.33 | -14.14 | -18.50 |
| Al7 | -79.231 | +0.45 | -13.27 | -24.13 |
| Al8 | -78.544 | -0.23 | -17.25 | -31.67 |
| Al9 | -78.519 | -0.26 | -16.82 | -33.36 |
| Al10 | -78.529 | -0.25 | -17.20 | -32.70 |
| Te1 | -93.833 | -0.52 | +10.92 | +15.35 |
| Te2 | -94.024 | -0.33 | +9.22 | +17.24 |
| Te3 | -94.434 | +0.08 | +0.71 | +10.08 |
| Te4 | -94.684 | +0.33 | +6.74 | +11.93 |
| Te5 | -94.623 | +0.27 | +10.07 | +32.45 |
| Te6 | -94.481 | +0.13 | +4.36 | +27.65 |
| Te7 | -94.238 | -0.11 | +13.13 | +14.49 |
| Te8 | -94.693 | +0.34 | +6.68 | +4.15 |
| Te9 | -94.586 | +0.23 | +8.26 | +32.33 |
| Te10 | -94.544 | +0.19 | +4.76 | +23.54 |
| Te11 | -94.537 | +0.18 | +4.93 | +2.79 |
| Te12 | -94.203 | -0.15 | +12.89 | +10.48 |
| Te13 | -93.761 | -0.59 | +10.99 | +15.46 |
| Te14 | -93.987 | -0.37 | +9.21 | +17.04 |
| Te15 | -94.775 | +0.42 | +0.40 | +14.79 |
| Te16 | -93.914 | -0.44 | +8.67 | +13.06 |
| Te17 | -94.354 | 0.00 | +9.42 | +29.52 |
| Te18 | -94.396 | +0.04 | +4.97 | +29.04 |
| Te19 | -94.314 | -0.04 | +12.83 | +14.20 |
| Te20 | -94.278 | -0.07 | +3.87 | +1.50 |
| Te21 | -94.385 | +0.03 | +7.49 | +28.81 |
| Te22 | -94.951 | +0.60 | +3.00 | +20.40 |
| Te23 | -94.160 | -0.19 | +2.43 | +0.66 |
| Te24 | -94.301 | -0.05 | +12.80 | +10.95 |
| N1 | -122.674 | +1.18 | +22.10 | +79.30 |
| N2 | -120.386 | -1.11 | +35.06 | +39.05 |
| N3 | -122.516 | +1.02 | +22.36 | +80.10 |
| N4 | -120.395 | -1.10 | +34.77 | +38.63 |

The Madelung potentials are Ewald sums over point charges at the other nuclei. A higher one binds electrons more tightly, but it leaves out the atom's own charge and the shapes of its neighbours, so it need not follow small shifts. Their energy, E = ½ Σ qV, is -9.45 eV per atom with the Bader charges and -31.42 with the nominal ones.
